# The search for the structures of ScTl8FeBr12Cl2

The nominal charges in ScTl8FeBr12Cl2 are Sc +3, Tl +1, Fe +3, Br -1 and Cl -1. A search relaxed 33758 starts, in cells of up to 48 atoms, and found 3457 distinct states, numbered from the lowest. These energies come from a learned interatomic potential, not from DFT, and are for static structures at zero pressure. They are in meV per atom above the lowest state. A structure is given by its space group, its conventional cell in Å and degrees, and one atom of each site, with its Wyckoff position and fractional coordinates. Wave vectors and meshes refer to the primitive cell that was calculated, which isn't always the one printed. An atom's neighbours are those within 1.2 times the distance of its nearest, with each distance scaled by the two atoms' covalent radii, and any within the sum of those radii.

## The course of the search

Of the states, 604 lie within 5 meV/atom of the lowest, 1359 within 10, 1924 within 25, 2725 within 50 and 3451 within 100. After the first search, 3 more lineages each began from starts of their own, and then all were merged. Before the merger the first search ended at +3.2 meV/atom, and the others at +0.6, +0.6 and +6.2. No start reached the lowest state directly: it came from changing or reordering another. Within 50 meV/atom of it, starts reached 2689 states, 2152 of them only once and 139 twice. By the Chao1 estimate about 16532 more in that range were missed.

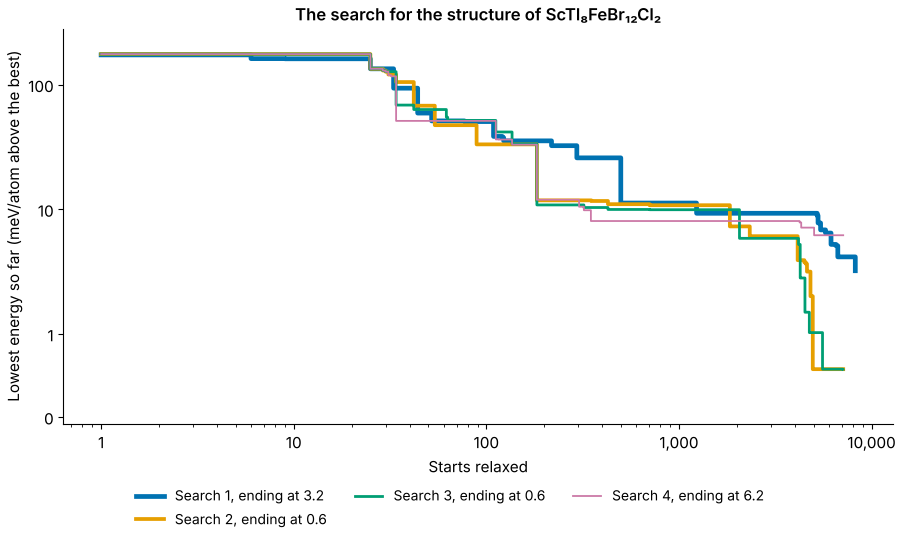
The lowest energy against the number of starts in 4 independent searches, which ended at 3.2, 0.6, 0.6 and 6.2 meV/atom above the lowest state. The first search's last step came from reordering its atoms. They were then merged, and 3,960 more starts, not shown, found nothing lower. The energy axis is linear up to 1 meV/atom and logarithmic above.

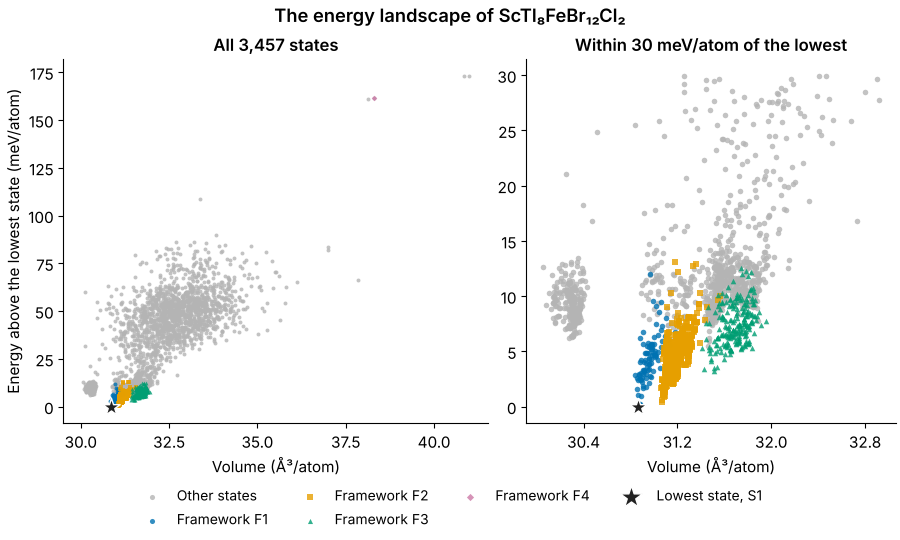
The energy and volume of the 3,457 states that the search relaxed fully, of which 1,982 lie within 30 meV/atom of the lowest. The lowest, S1, has space group P21 and 30.87 Å³/atom. Only the lower starts were followed to the end, so high states are under-counted. A framework's colour marks any state that loosely matches its geometry, in a cell of any size.

## The low-lying structures

S1, with 48 atoms in the cell that was calculated:
P21; a 7.046, b 15.778, c 13.327, α 90.0, β 90.5, γ 90.0
Sc 2a 0.198 0.475 0.751
Tl 2a 0.309 0.043 0.397
Tl 2a 0.749 0.055 0.954
Tl 2a 0.740 0.435 0.959
Tl 2a 0.310 0.442 0.400
Tl 2a 0.266 0.236 0.103
Tl 2a 0.044 0.245 0.548
Tl 2a 0.553 0.241 0.799
Tl 2a 0.756 0.246 0.266
Fe 2a 0.812 0.515 0.256
Br 2a 0.839 0.073 0.410
Br 2a 0.240 0.110 0.901
Br 2a 0.264 0.376 0.910
Br 2a 0.842 0.418 0.411
Br 2a 0.891 0.382 0.718
Br 2a 0.528 0.431 0.193
Br 2a 0.622 0.614 0.366
Br 2a 0.985 0.910 0.839
Br 2a 0.892 0.102 0.710
Br 2a 0.387 0.369 0.633
Br 2a 0.295 0.743 0.971
Br 2a 0.701 0.742 0.654
Cl 2a 0.476 0.557 0.808
Cl 2a 0.004 0.073 0.156
Sc has 6 Br/Cl at 2.45–2.66 Å; Tl has 7 or 8 Br/Cl at 3.14–3.78 Å (uncounted ones from 3.56); Fe has 6 Br at 2.53–2.59 Å.
Volume 30.87 Å³/atom. Energy 0.0 meV/atom.
By those neighbours, no two Sc share an anion; the Tl polyhedra share corners, edges and faces with one another and form a three-dimensional network; no two Fe share an anion. All the bonds between cations and anions together form a three-dimensional network.

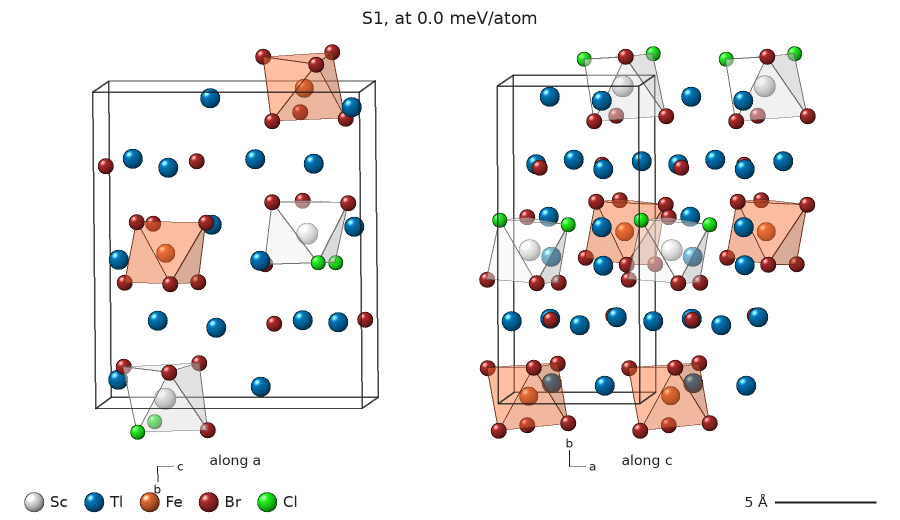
S1, at 0.0 meV/atom, seen along a (left) and along c (right), with its conventional cell outlined. Polyhedra are drawn round Sc and Fe, and the bonds of Tl are left out.

S2, with 48 atoms in the cell that was calculated:
Pm; a 7.049, b 15.776, c 13.324, α 90.0, β 90.6, γ 90.0
Sc 2c 0.768 0.232 0.747
Tl 2c 0.880 0.801 0.395
Tl 2c 0.312 0.808 0.955
Tl 2c 0.259 0.300 0.598
Tl 2c 0.827 0.312 0.042
Tl 1a 0.854 0.000 0.103
Tl 1a 0.611 0.000 0.545
Tl 1b 0.320 0.500 0.896
Tl 1b 0.521 0.500 0.448
Tl 1a 0.128 0.000 0.794
Tl 1a 0.337 0.000 0.262
Tl 1b 0.020 0.500 0.198
Tl 1b 0.823 0.500 0.731
Fe 2c 0.381 0.272 0.251
Br 2c 0.412 0.825 0.406
Br 2c 0.831 0.866 0.906
Br 2c 0.730 0.331 0.585
Br 2c 0.324 0.367 0.095
Br 2c 0.460 0.140 0.712
Br 2c 0.099 0.186 0.188
Br 2c 0.189 0.371 0.361
Br 2c 0.675 0.640 0.285
Br 2c 0.585 0.833 0.157
Br 2c 0.954 0.127 0.628
Br 1b 0.878 0.500 0.966
Br 1b 0.273 0.500 0.655
Br 1a 0.288 0.000 0.022
Br 1a 0.868 0.000 0.345
Cl 2c 0.047 0.314 0.803
Cl 2c 0.567 0.669 0.840
Sc has 6 Br/Cl at 2.45–2.67 Å; Tl has 6 to 9 Br/Cl at 3.13–3.81 Å (uncounted ones from 3.53); Fe has 6 Br at 2.53–2.60 Å.
Volume 30.87 Å³/atom. Energy +0.2 meV/atom.
By those neighbours, no two Sc share an anion; the Tl polyhedra share corners, edges and faces with one another and form a three-dimensional network; no two Fe share an anion. All the bonds between cations and anions together form a three-dimensional network.

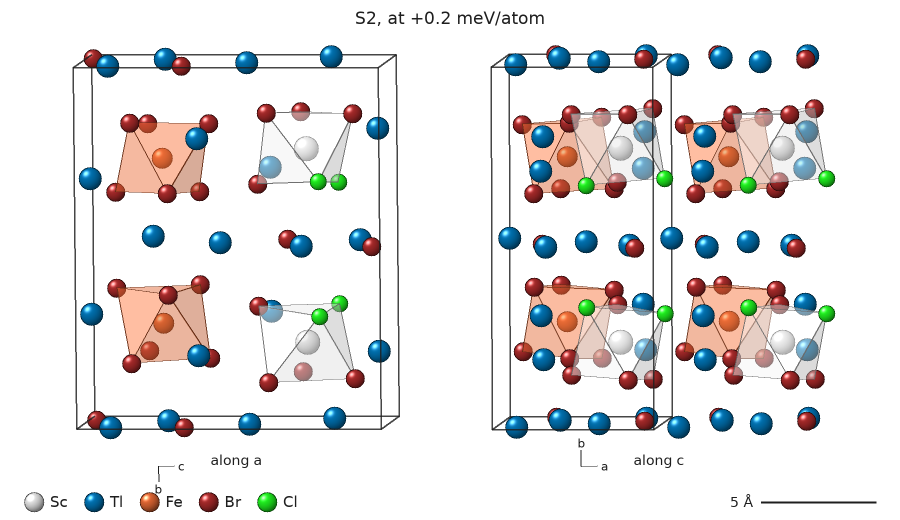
S2, at +0.2 meV/atom, seen along a (left) and along c (right), with its conventional cell outlined. Polyhedra are drawn round Sc and Fe, and the bonds of Tl are left out.

S3, with 48 atoms in the cell that was calculated:
P1; a 7.055, b 13.331, c 15.764, α 89.9, β 89.9, γ 89.3
Sc 0.623 0.248 0.512
Sc 0.238 0.748 0.013
Tl 0.117 0.397 0.044
Tl 0.679 0.959 0.054
Tl 0.676 0.952 0.432
Tl 0.112 0.395 0.444
Tl 0.744 0.593 0.545
Tl 0.164 0.038 0.550
Tl 0.169 0.043 0.931
Tl 0.740 0.596 0.942
Tl 0.161 0.102 0.251
Tl 0.386 0.545 0.242
Tl 0.693 0.895 0.749
Tl 0.475 0.447 0.740
Tl 0.877 0.796 0.246
Tl 0.669 0.264 0.240
Tl 0.975 0.201 0.741
Tl 0.183 0.734 0.740
Fe 0.242 0.741 0.471
Fe 0.613 0.253 0.970
Br 0.582 0.408 0.068
Br 0.169 0.907 0.112
Br 0.190 0.897 0.376
Br 0.583 0.408 0.413
Br 0.273 0.586 0.569
Br 0.685 0.087 0.610
Br 0.670 0.096 0.876
Br 0.271 0.588 0.913
Br 0.539 0.706 0.386
Br 0.954 0.802 0.554
Br 0.319 0.287 0.883
Br 0.408 0.160 0.077
Br 0.543 0.713 0.104
Br 0.054 0.631 0.372
Br 0.312 0.281 0.604
Br 0.440 0.836 0.577
Br 0.940 0.810 0.925
Br 0.805 0.363 0.871
Br 0.045 0.630 0.117
Br 0.896 0.191 0.056
Br 0.132 0.973 0.741
Br 0.725 0.650 0.743
Br 0.724 0.027 0.244
Br 0.127 0.344 0.245
Cl 0.900 0.191 0.429
Cl 0.799 0.356 0.611
Cl 0.430 0.843 0.913
Cl 0.422 0.154 0.413
Sc has 6 Br/Cl at 2.44–2.66 Å; Tl has 7 to 9 Br/Cl at 3.13–3.79 Å (uncounted ones from 3.56); Fe has 6 Br at 2.53–2.60 Å.
Volume 30.88 Å³/atom. Energy +0.3 meV/atom.
By those neighbours, no two Sc share an anion; the Tl polyhedra share corners, edges and faces with one another and form a three-dimensional network; no two Fe share an anion. All the bonds between cations and anions together form a three-dimensional network.

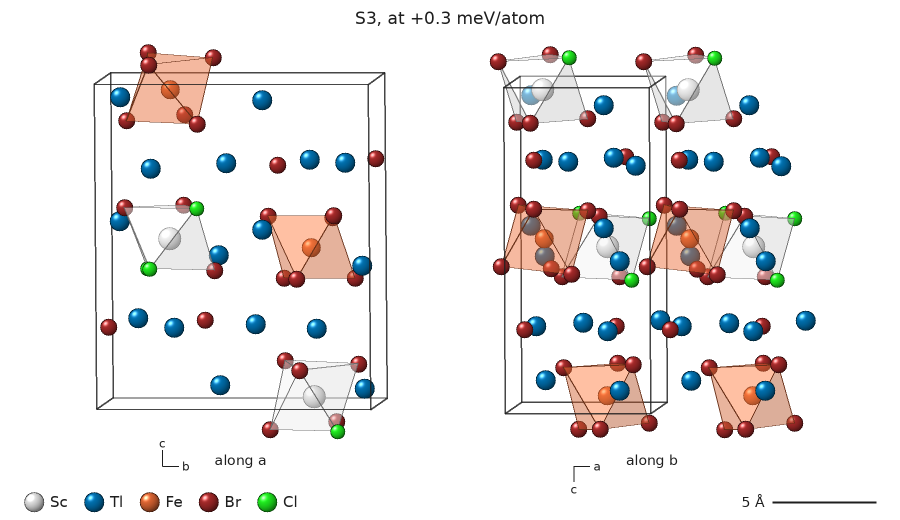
S3, at +0.3 meV/atom, seen along a (left) and along b (right), with its conventional cell outlined. Polyhedra are drawn round Sc and Fe, and the bonds of Tl are left out.

S4, with 48 atoms in the cell that was calculated:
P-1; a 9.206, b 11.988, c 14.326, α 70.6, β 89.9, γ 89.9
Sc 1c 0.000 0.500 0.000
Sc 1d 0.500 0.000 0.000
Tl 2i 0.247 0.262 0.747
Tl 2i 0.253 0.763 0.747
Tl 2i 0.769 0.494 0.751
Tl 2i 0.894 0.842 0.476
Tl 2i 0.110 0.843 0.978
Tl 2i 0.269 0.011 0.247
Tl 2i 0.391 0.344 0.975
Tl 2i 0.607 0.341 0.479
Fe 1g 0.000 0.500 0.500
Fe 1f 0.500 0.000 0.500
Br 2i 0.084 0.683 0.361
Br 2i 0.909 0.688 0.853
Br 2i 0.734 0.408 0.011
Br 2i 0.766 0.908 0.011
Br 2i 0.075 0.004 0.753
Br 2i 0.569 0.903 0.375
Br 2i 0.931 0.401 0.377
Br 2i 0.591 0.187 0.852
Br 2i 0.416 0.185 0.362
Br 2i 0.241 0.913 0.506
Br 2i 0.259 0.412 0.506
Br 2i 0.575 0.496 0.250
Cl 2i 0.065 0.398 0.883
Cl 2i 0.435 0.896 0.885
Sc has 6 Br/Cl at 2.45–2.67 Å; Tl has 7 or 8 Br/Cl at 3.16–3.78 Å (uncounted ones from 3.85); Fe has 6 Br at 2.51–2.60 Å.
Volume 31.07 Å³/atom. Energy +0.4 meV/atom.
By those neighbours, no two Sc share an anion; the Tl polyhedra share corners, edges and faces with one another and form a three-dimensional network; no two Fe share an anion. All the bonds between cations and anions together form a three-dimensional network.

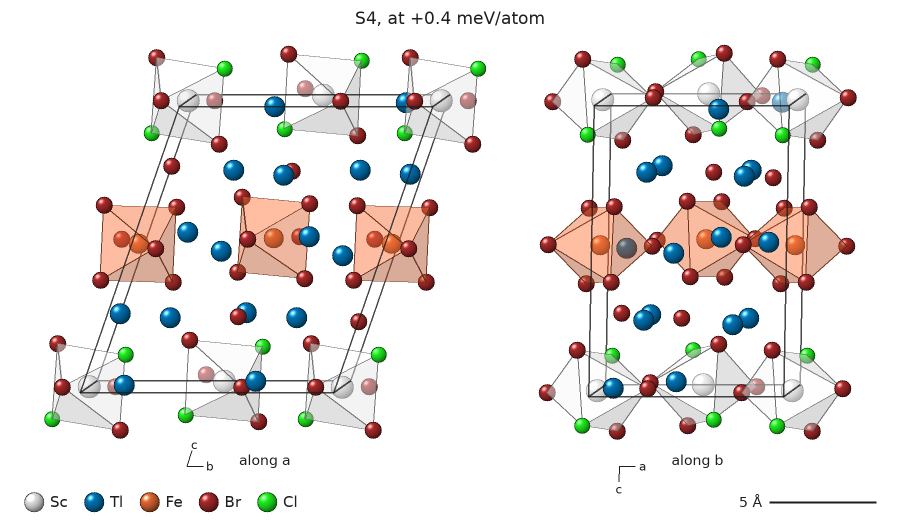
S4, at +0.4 meV/atom, seen along a (left) and along b (right), with its conventional cell outlined. Polyhedra are drawn round Sc and Fe, and the bonds of Tl are left out.

S5, with 24 atoms in the cell that was calculated:
P-1; a 8.932, b 8.951, c 11.625, α 110.1, β 92.6, γ 118.1
Sc 1d 0.500 0.000 0.000
Tl 1f 0.500 0.000 0.500
Tl 1e 0.500 0.500 0.000
Tl 2i 0.018 0.770 0.752
Tl 2i 0.864 0.232 0.814
Tl 2i 0.588 0.451 0.324
Fe 1b 0.000 0.000 0.500
Br 2i 0.813 0.833 0.277
Br 2i 0.944 0.266 0.540
Br 2i 0.265 0.100 0.046
Br 2i 0.243 0.645 0.919
Br 2i 0.267 0.170 0.419
Br 2i 0.331 0.578 0.257
Cl 2i 0.448 0.966 0.781
Sc has 6 Br/Cl at 2.45–2.67 Å; Tl has 7 or 8 Br/Cl at 3.17–3.62 Å; Fe has 6 Br at 2.51–2.59 Å.
Volume 31.07 Å³/atom. Energy +0.6 meV/atom.
By those neighbours, no two Sc share an anion; the Tl polyhedra share corners, edges and faces with one another and form a three-dimensional network; no two Fe share an anion. All the bonds between cations and anions together form a three-dimensional network.

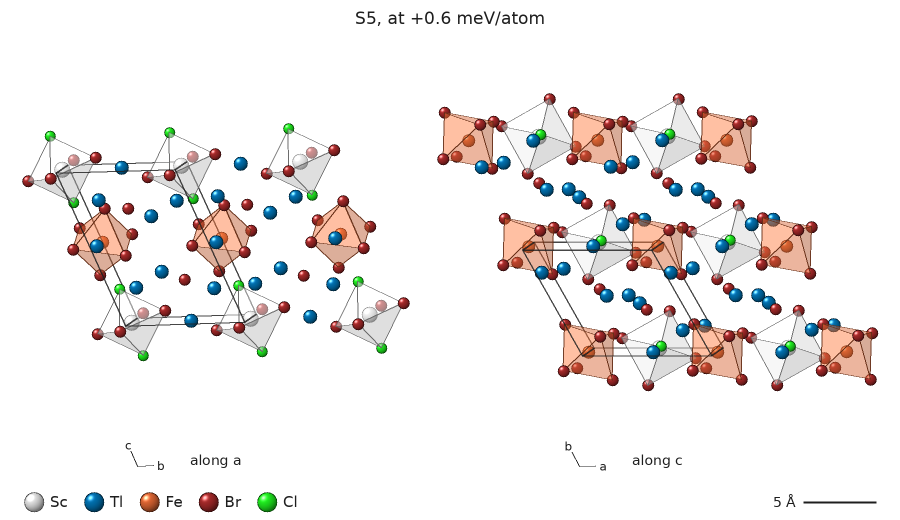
S5, at +0.6 meV/atom, seen along a (left) and along c (right), with its conventional cell outlined. Polyhedra are drawn round Sc and Fe, and the bonds of Tl are left out.

S6, with 48 atoms in the cell that was calculated:
P1; a 9.200, b 11.699, c 15.337, α 80.1, β 90.0, γ 66.9
Sc 0.726 0.542 0.753
Sc 0.975 0.044 0.504
Tl 0.227 0.045 0.251
Tl 0.979 0.541 0.007
Tl 0.368 0.797 0.874
Tl 0.082 0.294 0.627
Tl 0.529 0.726 0.186
Tl 0.993 0.221 0.936
Tl 0.430 0.359 0.820
Tl 0.961 0.862 0.072
Tl 0.727 0.040 0.757
Tl 0.474 0.545 0.501
Tl 0.873 0.787 0.385
Tl 0.583 0.294 0.127
Tl 0.026 0.724 0.688
Tl 0.497 0.226 0.436
Tl 0.920 0.364 0.320
Tl 0.455 0.864 0.570
Fe 0.478 0.042 0.003
Fe 0.226 0.545 0.254
Br 0.298 0.265 0.012
Br 0.583 0.001 0.164
Br 0.657 0.500 0.920
Br 0.927 0.624 0.207
Br 0.697 0.122 0.955
Br 0.033 0.460 0.803
Br 0.258 0.962 0.050
Br 0.270 0.322 0.243
Br 0.656 0.820 0.991
Br 0.372 0.085 0.841
Br 0.289 0.588 0.093
Br 0.927 0.292 0.128
Br 0.028 0.788 0.880
Br 0.182 0.767 0.267
Br 0.086 0.002 0.672
Br 0.165 0.499 0.416
Br 0.419 0.624 0.702
Br 0.200 0.127 0.454
Br 0.526 0.465 0.301
Br 0.750 0.962 0.555
Br 0.865 0.085 0.337
Br 0.794 0.586 0.585
Br 0.430 0.292 0.628
Br 0.523 0.799 0.378
Cl 0.682 0.761 0.760
Cl 0.802 0.263 0.512
Cl 0.771 0.324 0.744
Cl 0.150 0.826 0.497
Sc has 6 Br/Cl at 2.45–2.67 Å; Tl has 7 or 8 Br/Cl at 3.15–3.79 Å (uncounted ones from 3.83); Fe has 6 Br at 2.51–2.60 Å.
Volume 31.09 Å³/atom. Energy +0.9 meV/atom.
By those neighbours, no two Sc share an anion; the Tl polyhedra share corners, edges and faces with one another and form a three-dimensional network; no two Fe share an anion. All the bonds between cations and anions together form a three-dimensional network.

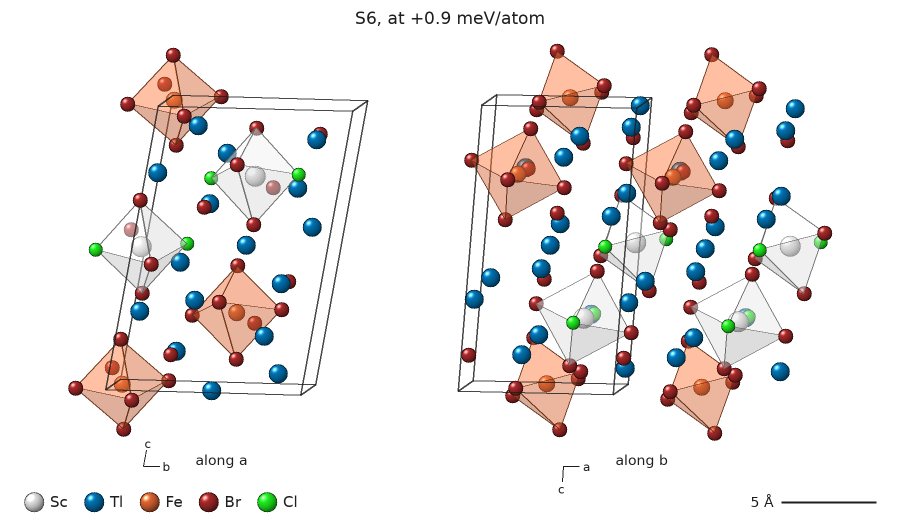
S6, at +0.9 meV/atom, seen along a (left) and along b (right), with its conventional cell outlined. Polyhedra are drawn round Sc and Fe, and the bonds of Tl are left out.

S7, with 48 atoms in the cell that was calculated:
P-1; a 7.070, b 13.336, c 15.728, α 89.6, β 89.7, γ 89.0
Sc 2i 0.818 0.246 0.521
Tl 2i 0.674 0.906 0.553
Tl 2i 0.248 0.457 0.560
Tl 2i 0.261 0.459 0.940
Tl 2i 0.690 0.900 0.950
Tl 2i 0.730 0.605 0.748
Tl 2i 0.955 0.049 0.751
Tl 2i 0.456 0.297 0.748
Tl 2i 0.239 0.764 0.753
Fe 2i 0.811 0.247 0.977
Br 2i 0.148 0.912 0.580
Br 2i 0.760 0.406 0.619
Br 2i 0.750 0.403 0.883
Br 2i 0.155 0.909 0.924
Br 2i 0.107 0.214 0.890
Br 2i 0.472 0.693 0.935
Br 2i 0.378 0.864 0.120
Br 2i 0.872 0.791 0.391
Br 2i 0.988 0.659 0.917
Br 2i 0.519 0.309 0.434
Br 2i 0.704 0.475 0.251
Br 2i 0.300 0.151 0.251
Cl 2i 0.008 0.341 0.418
Cl 2i 0.361 0.861 0.379
Sc has 6 Br/Cl at 2.46–2.67 Å; Tl has 7 or 8 Br/Cl at 3.13–3.81 Å (uncounted ones from 3.59); Fe has 6 Br at 2.53–2.59 Å.
Volume 30.89 Å³/atom. Energy +1.0 meV/atom.
By those neighbours, no two Sc share an anion; the Tl polyhedra share corners, edges and faces with one another and form a three-dimensional network; no two Fe share an anion. All the bonds between cations and anions together form a three-dimensional network.

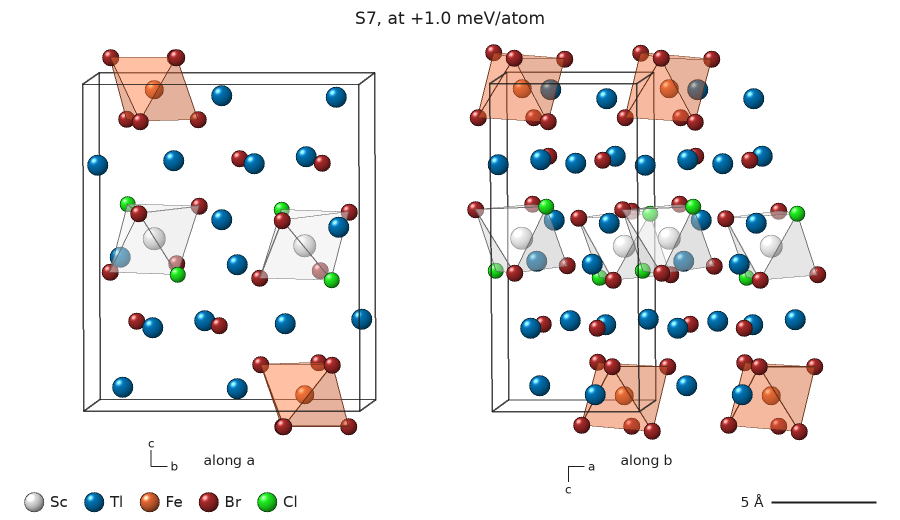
S7, at +1.0 meV/atom, seen along a (left) and along b (right), with its conventional cell outlined. Polyhedra are drawn round Sc and Fe, and the bonds of Tl are left out.

S8, with 48 atoms in the cell that was calculated:
P-1; a 9.199, b 11.996, c 14.333, α 70.7, β 89.9, γ 89.8
Sc 1f 0.500 0.000 0.500
Sc 1d 0.500 0.000 0.000
Tl 2i 0.252 0.249 0.748
Tl 2i 0.252 0.751 0.752
Tl 2i 0.767 0.504 0.749
Tl 2i 0.890 0.842 0.473
Tl 2i 0.111 0.841 0.977
Tl 2i 0.270 0.004 0.249
Tl 2i 0.395 0.344 0.975
Tl 2i 0.607 0.343 0.480
Fe 1c 0.000 0.500 0.000
Fe 1g 0.000 0.500 0.500
Br 2i 0.067 0.399 0.878
Br 2i 0.084 0.681 0.359
Br 2i 0.916 0.683 0.860
Br 2i 0.740 0.413 0.008
Br 2i 0.766 0.909 0.009
Br 2i 0.076 0.000 0.752
Br 2i 0.933 0.396 0.380
Br 2i 0.590 0.188 0.854
Br 2i 0.410 0.190 0.356
Br 2i 0.234 0.910 0.508
Br 2i 0.260 0.412 0.508
Br 2i 0.576 0.500 0.252
Cl 2i 0.435 0.899 0.882
Cl 2i 0.565 0.902 0.380
Sc has 6 Br/Cl at 2.45–2.66 Å; Tl has 7 or 8 Br/Cl at 3.15–3.64 Å; Fe has 6 Br at 2.51–2.60 Å.
Volume 31.10 Å³/atom. Energy +1.0 meV/atom.
By those neighbours, no two Sc share an anion; the Tl polyhedra share corners, edges and faces with one another and form a three-dimensional network; no two Fe share an anion. All the bonds between cations and anions together form a three-dimensional network.

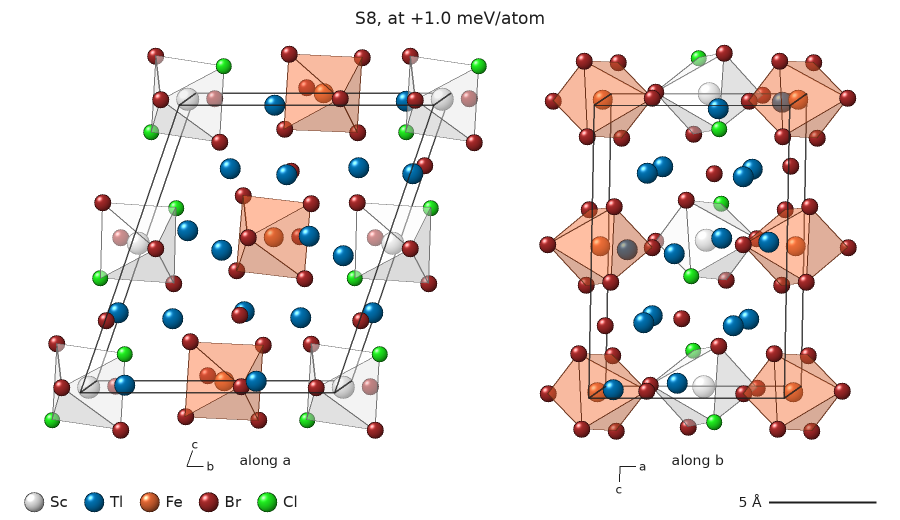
S8, at +1.0 meV/atom, seen along a (left) and along b (right), with its conventional cell outlined. Polyhedra are drawn round Sc and Fe, and the bonds of Tl are left out.

S9, with 48 atoms in the cell that was calculated:
P1; a 9.202, b 11.668, c 15.361, α 79.8, β 90.0, γ 67.2
Sc 0.522 0.960 0.997
Sc 0.028 0.953 0.500
Tl 0.271 0.956 0.746
Tl 0.520 0.450 0.000
Tl 0.165 0.208 0.120
Tl 0.380 0.698 0.382
Tl 0.252 0.279 0.811
Tl 0.223 0.772 0.067
Tl 0.791 0.634 0.183
Tl 0.822 0.141 0.929
Tl 0.776 0.954 0.249
Tl 0.021 0.455 0.497
Tl 0.663 0.209 0.618
Tl 0.880 0.708 0.868
Tl 0.758 0.275 0.314
Tl 0.713 0.777 0.563
Tl 0.286 0.636 0.681
Tl 0.323 0.132 0.431
Fe 0.274 0.453 0.249
Fe 0.769 0.457 0.746
Br 0.451 0.232 0.236
Br 0.572 0.725 0.989
Br 0.590 0.002 0.830
Br 0.164 0.500 0.088
Br 0.551 0.376 0.794
Br 0.829 0.876 0.047
Br 0.491 0.535 0.202
Br 0.217 0.038 0.946
Br 0.591 0.680 0.755
Br 0.455 0.914 0.164
Br 0.876 0.415 0.906
Br 0.224 0.700 0.874
Br 0.822 0.206 0.123
Br 0.947 0.235 0.734
Br 0.096 0.995 0.332
Br 0.661 0.500 0.584
Br 0.056 0.372 0.297
Br 0.987 0.539 0.696
Br 0.719 0.038 0.448
Br 0.097 0.675 0.262
Br 0.952 0.913 0.666
Br 0.381 0.407 0.411
Br 0.721 0.705 0.373
Br 0.320 0.205 0.622
Cl 0.476 0.178 0.004
Cl 0.063 0.736 0.492
Cl 0.312 0.876 0.549
Cl 0.980 0.174 0.505
Sc has 6 Br/Cl at 2.44–2.69 Å; Tl has 7 or 8 Br/Cl at 3.14–3.81 Å (uncounted ones from 3.80); Fe has 6 Br at 2.51–2.59 Å.
Volume 31.08 Å³/atom. Energy +1.0 meV/atom.
By those neighbours, no two Sc share an anion; the Tl polyhedra share corners, edges and faces with one another and form a three-dimensional network; no two Fe share an anion. All the bonds between cations and anions together form a three-dimensional network.

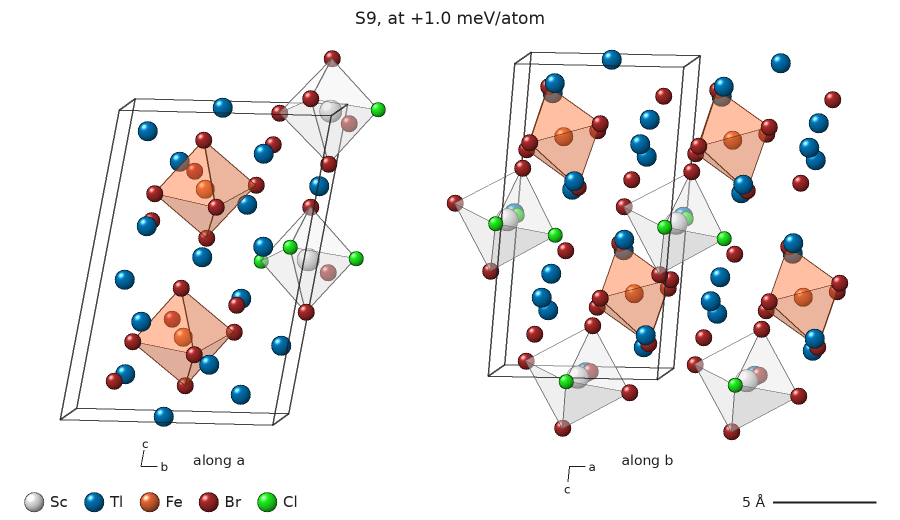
S9, at +1.0 meV/atom, seen along a (left) and along b (right), with its conventional cell outlined. Polyhedra are drawn round Sc and Fe, and the bonds of Tl are left out.

S10, with 48 atoms in the cell that was calculated:
P1; a 7.046, b 13.360, c 15.739, α 90.1, β 90.0, γ 90.6
Sc 0.761 0.747 0.527
Sc 0.387 0.250 0.029
Tl 0.892 0.400 0.957
Tl 0.326 0.952 0.948
Tl 0.320 0.958 0.568
Tl 0.881 0.396 0.558
Tl 0.258 0.594 0.457
Tl 0.831 0.042 0.445
Tl 0.822 0.035 0.067
Tl 0.249 0.592 0.059
Tl 0.841 0.101 0.764
Tl 0.612 0.546 0.757
Tl 0.313 0.891 0.258
Tl 0.525 0.448 0.255
Tl 0.121 0.796 0.760
Tl 0.332 0.262 0.754
Tl 0.029 0.199 0.254
Tl 0.815 0.734 0.254
Fe 0.385 0.251 0.484
Fe 0.751 0.745 0.988
Br 0.419 0.408 0.928
Br 0.807 0.899 0.891
Br 0.829 0.905 0.626
Br 0.415 0.407 0.582
Br 0.728 0.587 0.427
Br 0.329 0.094 0.390
Br 0.332 0.089 0.126
Br 0.719 0.590 0.085
Br 0.455 0.713 0.618
Br 0.103 0.190 0.571
Br 0.060 0.808 0.439
Br 0.193 0.361 0.385
Br 0.698 0.286 0.118
Br 0.455 0.708 0.902
Br 0.590 0.159 0.591
Br 0.952 0.629 0.631
Br 0.680 0.285 0.397
Br 0.045 0.804 0.071
Br 0.940 0.635 0.887
Br 0.089 0.186 0.942
Br 0.872 0.970 0.256
Br 0.272 0.649 0.257
Br 0.280 0.024 0.759
Br 0.867 0.345 0.759
Cl 0.567 0.836 0.087
Cl 0.579 0.155 0.927
Cl 0.570 0.842 0.426
Cl 0.207 0.356 0.127
Sc has 6 Br/Cl at 2.44–2.67 Å; Tl has 7 to 9 Br/Cl at 3.13–3.78 Å (uncounted ones from 3.77); Fe has 6 Br/Cl at 2.37–2.60 Å.
Volume 30.86 Å³/atom. Energy +1.0 meV/atom.
By those neighbours, no two Sc share an anion; the Tl polyhedra share corners, edges and faces with one another and form a three-dimensional network; no two Fe share an anion. All the bonds between cations and anions together form a three-dimensional network.

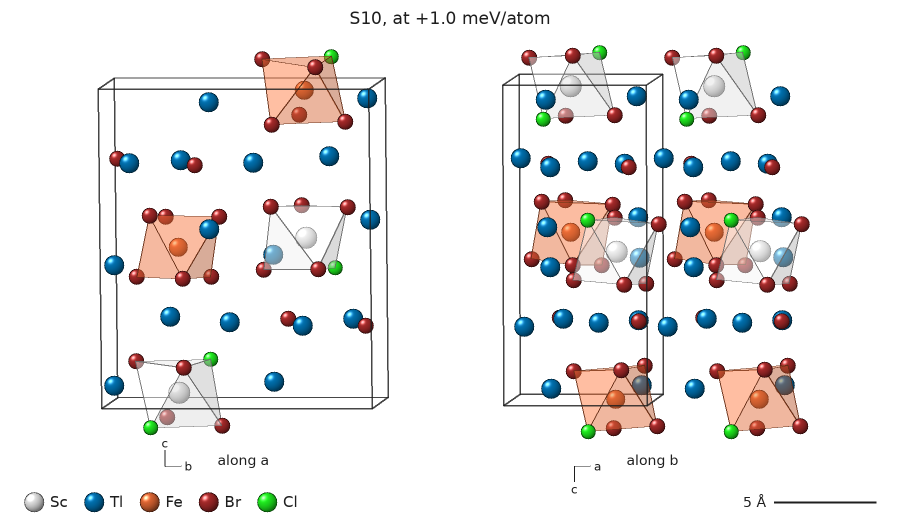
S10, at +1.0 meV/atom, seen along a (left) and along b (right), with its conventional cell outlined. Polyhedra are drawn round Sc and Fe, and the bonds of Tl are left out.

S11, with 48 atoms in the cell that was calculated:
P1; a 9.202, b 11.668, c 15.359, α 79.8, β 90.0, γ 67.2
Sc 0.520 0.961 0.998
Sc 0.013 0.958 0.495
Tl 0.267 0.956 0.748
Tl 0.519 0.451 0.999
Tl 0.162 0.208 0.122
Tl 0.378 0.701 0.379
Tl 0.250 0.280 0.812
Tl 0.221 0.772 0.067
Tl 0.790 0.634 0.183
Tl 0.819 0.142 0.928
Tl 0.773 0.955 0.250
Tl 0.019 0.456 0.497
Tl 0.661 0.212 0.615
Tl 0.877 0.709 0.868
Tl 0.755 0.275 0.314
Tl 0.718 0.780 0.563
Tl 0.283 0.636 0.681
Tl 0.328 0.135 0.431
Fe 0.273 0.454 0.249
Fe 0.767 0.458 0.745
Br 0.451 0.231 0.237
Br 0.570 0.726 0.989
Br 0.587 0.003 0.831
Br 0.164 0.499 0.088
Br 0.549 0.377 0.794
Br 0.826 0.877 0.048
Br 0.491 0.535 0.201
Br 0.214 0.039 0.948
Br 0.590 0.681 0.755
Br 0.453 0.914 0.164
Br 0.875 0.415 0.906
Br 0.221 0.703 0.873
Br 0.819 0.209 0.122
Br 0.945 0.236 0.733
Br 0.091 0.998 0.330
Br 0.660 0.502 0.584
Br 0.056 0.372 0.298
Br 0.321 0.874 0.548
Br 0.986 0.539 0.696
Br 0.095 0.675 0.262
Br 0.946 0.916 0.663
Br 0.381 0.408 0.411
Br 0.720 0.707 0.373
Br 0.318 0.207 0.622
Cl 0.474 0.179 0.005
Cl 0.060 0.738 0.490
Cl 0.729 0.035 0.447
Cl 0.977 0.176 0.503
Sc has 6 Br/Cl at 2.44–2.69 Å; Tl has 7 or 8 Br/Cl at 3.14–3.65 Å; Fe has 6 Br at 2.51–2.59 Å.
Volume 31.08 Å³/atom. Energy +1.0 meV/atom.
By those neighbours, no two Sc share an anion; the Tl polyhedra share corners, edges and faces with one another and form a three-dimensional network; no two Fe share an anion. All the bonds between cations and anions together form a three-dimensional network.

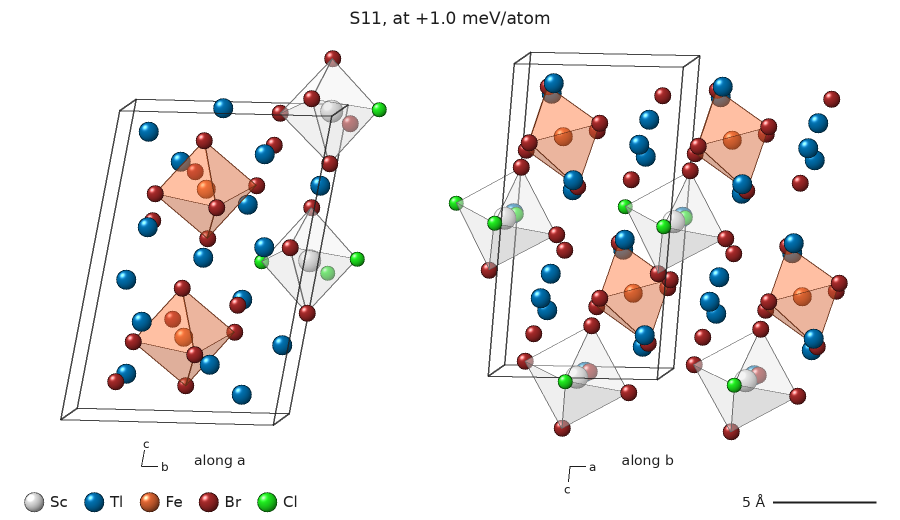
S11, at +1.0 meV/atom, seen along a (left) and along b (right), with its conventional cell outlined. Polyhedra are drawn round Sc and Fe, and the bonds of Tl are left out.

S12, with 48 atoms in the cell that was calculated:
P1; a 8.956, b 11.734, c 15.026, α 71.1, β 89.5, γ 86.9
Sc 0.245 0.747 0.252
Sc 0.745 0.252 0.752
Tl 0.499 0.500 0.000
Tl 0.751 0.750 0.251
Tl 0.617 0.616 0.636
Tl 0.381 0.386 0.363
Tl 0.609 0.157 0.027
Tl 0.001 0.549 0.133
Tl 0.389 0.840 0.977
Tl 0.998 0.452 0.870
Tl 0.000 0.999 0.494
Tl 0.246 0.248 0.750
Tl 0.119 0.116 0.136
Tl 0.883 0.881 0.867
Tl 0.110 0.656 0.523
Tl 0.500 0.046 0.631
Tl 0.896 0.348 0.472
Tl 0.497 0.954 0.370
Fe 0.249 0.748 0.750
Fe 0.750 0.252 0.250
Br 0.710 0.458 0.267
Br 0.476 0.257 0.201
Br 0.054 0.847 0.111
Br 0.934 0.419 0.664
Br 0.172 0.655 0.925
Br 0.827 0.344 0.076
Br 0.288 0.543 0.733
Br 0.523 0.743 0.799
Br 0.941 0.154 0.891
Br 0.711 0.709 0.038
Br 0.287 0.288 0.963
Br 0.212 0.953 0.768
Br 0.976 0.754 0.701
Br 0.553 0.346 0.612
Br 0.436 0.917 0.165
Br 0.673 0.160 0.423
Br 0.561 0.081 0.838
Br 0.326 0.841 0.576
Br 0.854 0.108 0.662
Br 0.790 0.046 0.235
Br 0.024 0.248 0.298
Br 0.441 0.653 0.391
Br 0.214 0.211 0.535
Br 0.786 0.788 0.462
Cl 0.648 0.386 0.836
Cl 0.067 0.591 0.332
Cl 0.347 0.614 0.167
Cl 0.149 0.885 0.335
Sc has 6 Br/Cl at 2.44–2.69 Å; Tl has 6 to 8 Br/Cl at 3.16–3.71 Å (uncounted ones from 3.53); Fe has 6 Br at 2.51–2.60 Å.
Volume 31.08 Å³/atom. Energy +1.1 meV/atom.
By those neighbours, no two Sc share an anion; the Tl polyhedra share corners, edges and faces with one another and form a three-dimensional network; no two Fe share an anion. All the bonds between cations and anions together form a three-dimensional network.

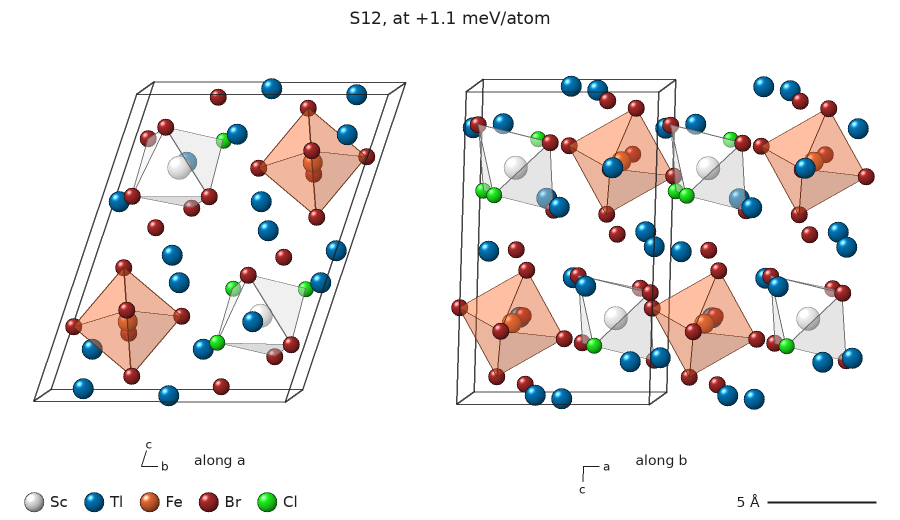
S12, at +1.1 meV/atom, seen along a (left) and along b (right), with its conventional cell outlined. Polyhedra are drawn round Sc and Fe, and the bonds of Tl are left out.

S13, with 48 atoms in the cell that was calculated:
P1; a 8.950, b 8.960, c 21.513, α 80.8, β 80.2, γ 61.8
Sc 0.999 0.502 0.000
Sc 0.506 0.988 0.498
Tl 0.858 0.897 0.625
Tl 0.644 0.613 0.874
Tl 0.999 0.002 0.001
Tl 0.239 0.258 0.753
Tl 0.036 0.335 0.590
Tl 0.457 0.181 0.908
Tl 0.423 0.712 0.660
Tl 0.076 0.795 0.839
Tl 0.355 0.391 0.126
Tl 0.146 0.105 0.375
Tl 0.502 0.497 0.500
Tl 0.752 0.746 0.250
Tl 0.542 0.823 0.093
Tl 0.959 0.671 0.410
Tl 0.925 0.208 0.162
Tl 0.579 0.286 0.339
Fe 0.748 0.255 0.750
Fe 0.251 0.747 0.250
Br 0.243 0.920 0.521
Br 0.441 0.077 0.614
Br 0.672 0.010 0.771
Br 0.441 0.466 0.790
Br 0.297 0.954 0.874
Br 0.827 0.200 0.861
Br 0.055 0.046 0.709
Br 0.822 0.504 0.728
Br 0.673 0.311 0.638
Br 0.198 0.552 0.627
Br 0.783 0.818 0.959
Br 0.256 0.579 0.978
Br 0.742 0.425 0.022
Br 0.175 0.500 0.272
Br 0.944 0.956 0.291
Br 0.800 0.447 0.375
Br 0.329 0.691 0.362
Br 0.558 0.537 0.210
Br 0.327 0.993 0.229
Br 0.173 0.803 0.139
Br 0.702 0.049 0.128
Br 0.291 0.308 0.458
Br 0.762 0.068 0.477
Br 0.215 0.186 0.041
Cl 0.057 0.430 0.891
Cl 0.702 0.696 0.538
Cl 0.941 0.574 0.110
Cl 0.561 0.921 0.389
Sc has 6 Br/Cl at 2.44–2.69 Å; Tl has 6 to 8 Br/Cl at 3.15–3.71 Å (uncounted ones from 3.62); Fe has 6 Br at 2.51–2.59 Å.
Volume 31.09 Å³/atom. Energy +1.1 meV/atom.
By those neighbours, no two Sc share an anion; the Tl polyhedra share corners, edges and faces with one another and form a three-dimensional network; no two Fe share an anion. All the bonds between cations and anions together form a three-dimensional network.

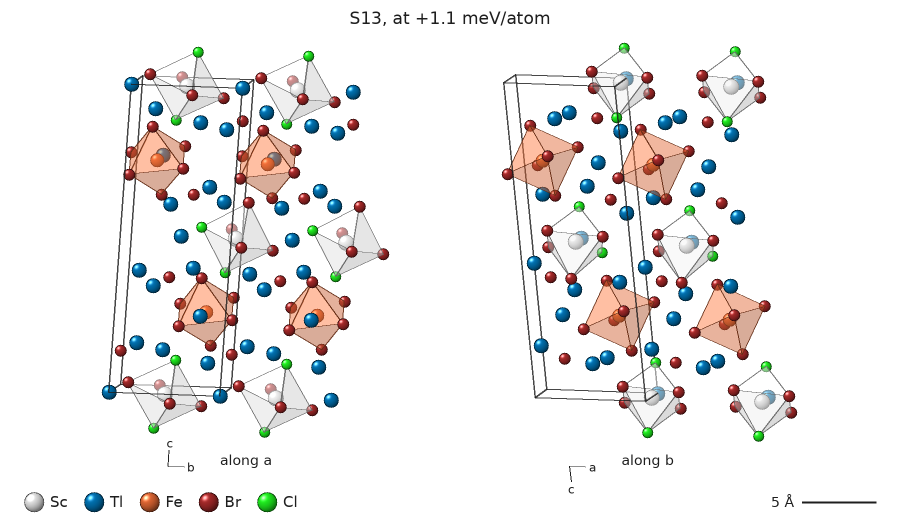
S13, at +1.1 meV/atom, seen along a (left) and along b (right), with its conventional cell outlined. Polyhedra are drawn round Sc and Fe, and the bonds of Tl are left out.

S14, with 48 atoms in the cell that was calculated:
P1; a 8.953, b 8.953, c 21.508, α 80.3, β 80.7, γ 61.9
Sc 0.005 0.497 0.998
Sc 0.493 0.003 0.496
Tl 0.248 0.251 0.246
Tl 0.496 0.498 0.999
Tl 0.608 0.646 0.371
Tl 0.888 0.850 0.124
Tl 0.173 0.460 0.405
Tl 0.710 0.420 0.158
Tl 0.321 0.043 0.086
Tl 0.789 0.078 0.336
Tl 0.747 0.746 0.753
Tl 0.994 0.001 0.499
Tl 0.107 0.153 0.872
Tl 0.387 0.362 0.624
Tl 0.667 0.967 0.910
Tl 0.202 0.925 0.660
Tl 0.819 0.543 0.590
Tl 0.286 0.580 0.840
Fe 0.249 0.750 0.247
Fe 0.744 0.252 0.750
Br 0.303 0.671 0.136
Br 0.002 0.674 0.270
Br 0.925 0.241 0.019
Br 0.810 0.787 0.457
Br 0.039 0.057 0.206
Br 0.685 0.710 0.039
Br 0.459 0.443 0.288
Br 0.194 0.829 0.358
Br 0.495 0.826 0.225
Br 0.571 0.259 0.475
Br 0.548 0.199 0.122
Br 0.948 0.299 0.371
Br 0.800 0.176 0.638
Br 0.498 0.177 0.772
Br 0.417 0.746 0.519
Br 0.534 0.559 0.710
Br 0.179 0.217 0.538
Br 0.955 0.946 0.791
Br 0.570 0.944 0.613
Br 0.691 0.332 0.861
Br 0.992 0.328 0.727
Br 0.074 0.759 0.977
Br 0.044 0.702 0.625
Br 0.447 0.803 0.874
Cl 0.423 0.061 0.386
Cl 0.073 0.439 0.108
Cl 0.925 0.562 0.889
Cl 0.300 0.299 0.959
Sc has 6 Br/Cl at 2.44–2.69 Å; Tl has 7 or 8 Br/Cl at 3.14–3.65 Å; Fe has 6 Br at 2.50–2.59 Å.
Volume 31.08 Å³/atom. Energy +1.1 meV/atom.
By those neighbours, no two Sc share an anion; the Tl polyhedra share corners, edges and faces with one another and form a three-dimensional network; no two Fe share an anion. All the bonds between cations and anions together form a three-dimensional network.

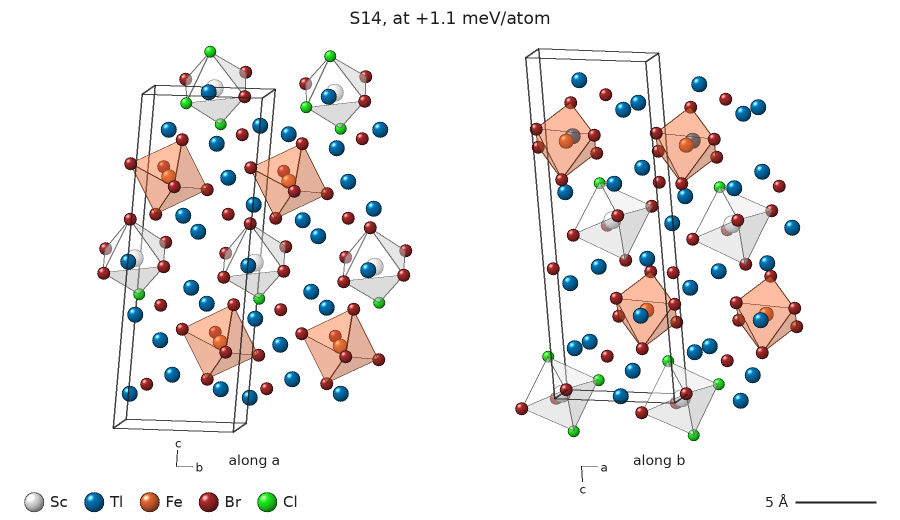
S14, at +1.1 meV/atom, seen along a (left) and along b (right), with its conventional cell outlined. Polyhedra are drawn round Sc and Fe, and the bonds of Tl are left out.

S15, with 48 atoms in the cell that was calculated:
P1; a 8.951, b 8.953, c 21.510, α 80.7, β 80.3, γ 61.9
Sc 0.003 0.497 0.998
Sc 0.506 0.993 0.502
Tl 0.852 0.891 0.627
Tl 0.645 0.610 0.874
Tl 0.000 0.997 0.001
Tl 0.251 0.251 0.749
Tl 0.037 0.331 0.590
Tl 0.460 0.176 0.908
Tl 0.424 0.711 0.660
Tl 0.079 0.792 0.838
Tl 0.361 0.391 0.127
Tl 0.151 0.108 0.375
Tl 0.504 0.502 0.501
Tl 0.744 0.751 0.256
Tl 0.542 0.824 0.093
Tl 0.960 0.676 0.413
Tl 0.925 0.207 0.163
Tl 0.581 0.288 0.341
Fe 0.751 0.252 0.750
Fe 0.251 0.748 0.252
Br 0.244 0.923 0.522
Br 0.674 0.005 0.772
Br 0.443 0.462 0.790
Br 0.299 0.951 0.874
Br 0.829 0.196 0.860
Br 0.057 0.042 0.708
Br 0.825 0.499 0.727
Br 0.672 0.306 0.638
Br 0.200 0.549 0.626
Br 0.786 0.814 0.959
Br 0.259 0.575 0.978
Br 0.745 0.421 0.021
Br 0.943 0.575 0.115
Br 0.175 0.503 0.274
Br 0.945 0.958 0.293
Br 0.803 0.449 0.377
Br 0.331 0.695 0.363
Br 0.558 0.538 0.212
Br 0.327 0.996 0.230
Br 0.175 0.805 0.141
Br 0.702 0.049 0.128
Br 0.292 0.312 0.460
Br 0.761 0.072 0.480
Br 0.216 0.183 0.040
Cl 0.441 0.073 0.611
Cl 0.060 0.426 0.889
Cl 0.704 0.698 0.541
Cl 0.562 0.924 0.392
Sc has 6 Br/Cl at 2.44–2.69 Å; Tl has 7 or 8 Br/Cl at 3.14–3.66 Å; Fe has 6 Br at 2.51–2.59 Å.
Volume 31.08 Å³/atom. Energy +1.1 meV/atom.
By those neighbours, no two Sc share an anion; the Tl polyhedra share corners, edges and faces with one another and form a three-dimensional network; no two Fe share an anion. All the bonds between cations and anions together form a three-dimensional network.

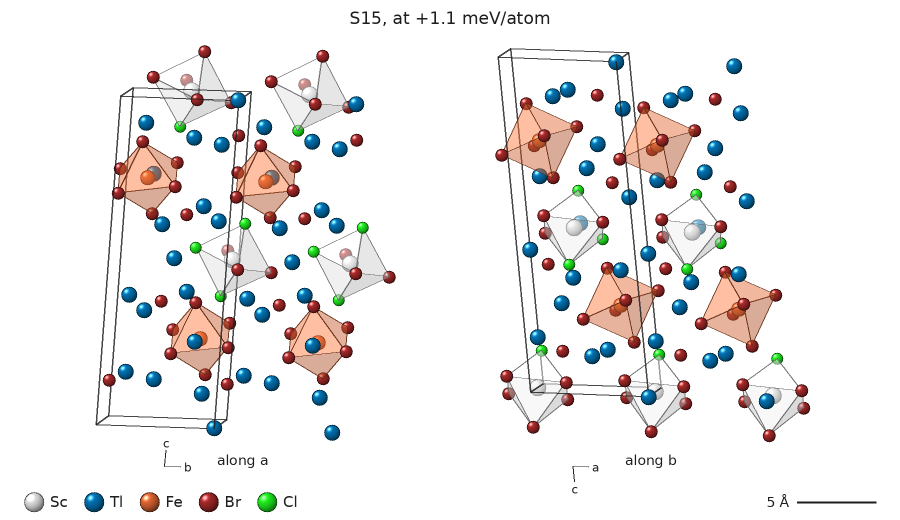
S15, at +1.1 meV/atom, seen along a (left) and along b (right), with its conventional cell outlined. Polyhedra are drawn round Sc and Fe, and the bonds of Tl are left out.

S16, with 48 atoms in the cell that was calculated:
P1; a 9.200, b 11.956, c 14.371, α 70.7, β 89.7, γ 89.7
Sc 0.008 0.521 0.521
Sc 0.499 0.020 0.025
Tl 0.751 0.272 0.774
Tl 0.743 0.777 0.775
Tl 0.268 0.015 0.777
Tl 0.731 0.026 0.272
Tl 0.393 0.675 0.050
Tl 0.601 0.677 0.548
Tl 0.108 0.865 0.499
Tl 0.889 0.860 0.002
Tl 0.250 0.768 0.276
Tl 0.250 0.269 0.275
Tl 0.768 0.514 0.277
Tl 0.231 0.522 0.775
Tl 0.894 0.174 0.549
Tl 0.110 0.179 0.048
Tl 0.605 0.365 0.001
Tl 0.391 0.363 0.503
Fe 0.499 0.020 0.524
Fe 0.999 0.520 0.025
Br 0.566 0.118 0.648
Br 0.932 0.628 0.647
Br 0.094 0.333 0.668
Br 0.411 0.836 0.662
Br 0.740 0.608 0.018
Br 0.756 0.931 0.532
Br 0.234 0.928 0.035
Br 0.933 0.419 0.904
Br 0.910 0.708 0.378
Br 0.083 0.703 0.887
Br 0.574 0.522 0.776
Br 0.924 0.021 0.775
Br 0.065 0.619 0.149
Br 0.590 0.832 0.171
Br 0.914 0.336 0.165
Br 0.241 0.110 0.516
Br 0.765 0.111 0.015
Br 0.259 0.432 0.033
Br 0.739 0.429 0.533
Br 0.433 0.921 0.401
Br 0.410 0.208 0.879
Br 0.585 0.204 0.386
Br 0.075 0.022 0.274
Br 0.424 0.519 0.276
Cl 0.253 0.609 0.512
Cl 0.564 0.917 0.909
Cl 0.434 0.123 0.141
Cl 0.068 0.416 0.406
Sc has 6 Br/Cl at 2.44–2.69 Å; Tl has 6 to 8 Br/Cl at 3.15–3.68 Å (uncounted ones from 3.59); Fe has 6 Br at 2.51–2.60 Å.
Volume 31.09 Å³/atom. Energy +1.1 meV/atom.
By those neighbours, no two Sc share an anion; the Tl polyhedra share corners, edges and faces with one another and form a three-dimensional network; no two Fe share an anion. All the bonds between cations and anions together form a three-dimensional network.

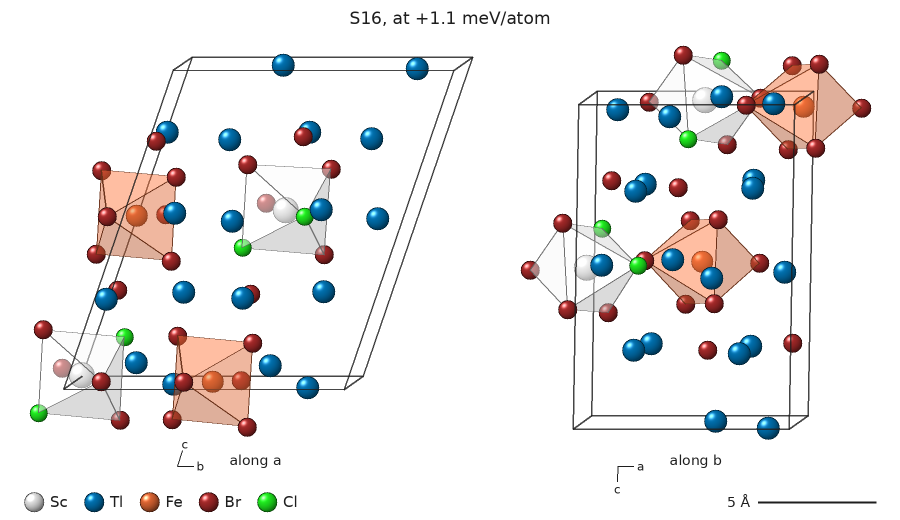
S16, at +1.1 meV/atom, seen along a (left) and along b (right), with its conventional cell outlined. Polyhedra are drawn round Sc and Fe, and the bonds of Tl are left out.

S17, with 48 atoms in the cell that was calculated:
P1; a 9.204, b 11.954, c 14.364, α 70.7, β 89.5, γ 89.4
Sc 0.506 0.031 0.999
Sc 0.004 0.526 0.498
Tl 0.768 0.526 0.251
Tl 0.731 0.035 0.246
Tl 0.254 0.778 0.249
Tl 0.250 0.276 0.249
Tl 0.394 0.369 0.473
Tl 0.103 0.183 0.024
Tl 0.896 0.182 0.524
Tl 0.608 0.371 0.980
Tl 0.271 0.026 0.751
Tl 0.235 0.521 0.754
Tl 0.750 0.278 0.752
Tl 0.746 0.785 0.751
Tl 0.891 0.871 0.978
Tl 0.610 0.687 0.526
Tl 0.393 0.683 0.020
Tl 0.109 0.873 0.476
Fe 0.502 0.029 0.499
Fe 0.000 0.527 0.001
Br 0.093 0.337 0.644
Br 0.913 0.344 0.142
Br 0.257 0.435 0.009
Br 0.075 0.028 0.250
Br 0.436 0.929 0.376
Br 0.243 0.117 0.492
Br 0.586 0.212 0.360
Br 0.067 0.627 0.123
Br 0.425 0.527 0.245
Br 0.410 0.218 0.854
Br 0.737 0.436 0.510
Br 0.594 0.841 0.144
Br 0.415 0.846 0.638
Br 0.760 0.941 0.506
Br 0.576 0.532 0.756
Br 0.932 0.423 0.881
Br 0.742 0.617 0.993
Br 0.085 0.708 0.861
Br 0.568 0.128 0.622
Br 0.926 0.028 0.751
Br 0.935 0.633 0.625
Br 0.268 0.618 0.490
Br 0.913 0.716 0.355
Br 0.239 0.936 0.008
Cl 0.068 0.424 0.381
Cl 0.432 0.130 0.116
Cl 0.752 0.117 0.989
Cl 0.569 0.927 0.882
Sc has 6 Br/Cl at 2.44–2.69 Å; Tl has 7 or 8 Br/Cl at 3.14–3.66 Å; Fe has 6 Br at 2.51–2.59 Å.
Volume 31.07 Å³/atom. Energy +1.1 meV/atom.
By those neighbours, no two Sc share an anion; the Tl polyhedra share corners, edges and faces with one another and form a three-dimensional network; no two Fe share an anion. All the bonds between cations and anions together form a three-dimensional network.

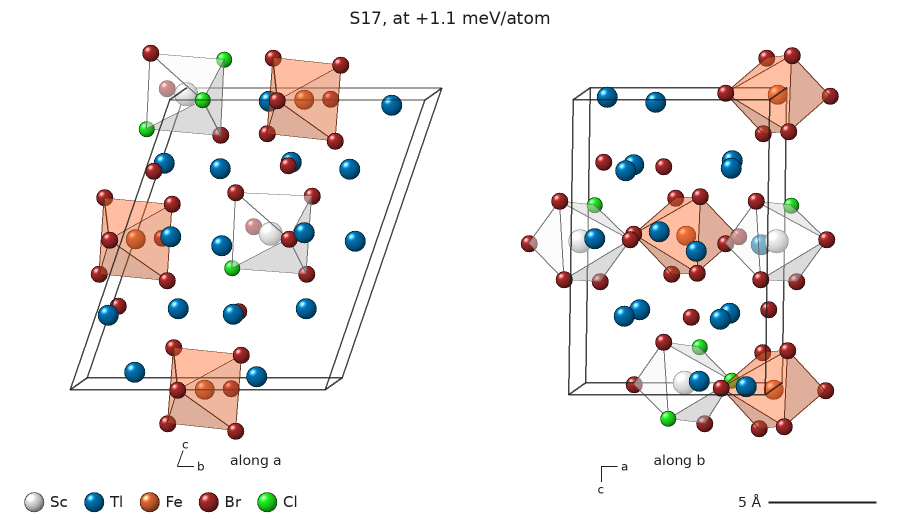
S17, at +1.1 meV/atom, seen along a (left) and along b (right), with its conventional cell outlined. Polyhedra are drawn round Sc and Fe, and the bonds of Tl are left out.

S18, with 48 atoms in the cell that was calculated:
P1; a 9.203, b 11.955, c 14.363, α 70.7, β 89.6, γ 89.5
Sc 0.497 0.028 0.000
Sc 0.004 0.528 0.496
Tl 0.768 0.529 0.249
Tl 0.732 0.034 0.247
Tl 0.253 0.782 0.246
Tl 0.251 0.277 0.249
Tl 0.393 0.370 0.473
Tl 0.112 0.185 0.022
Tl 0.895 0.185 0.522
Tl 0.609 0.375 0.980
Tl 0.272 0.024 0.752
Tl 0.236 0.526 0.752
Tl 0.750 0.282 0.749
Tl 0.747 0.787 0.751
Tl 0.900 0.873 0.976
Tl 0.609 0.689 0.525
Tl 0.394 0.687 0.020
Tl 0.108 0.875 0.475
Fe 0.501 0.030 0.499
Fe 0.002 0.530 0.000
Br 0.092 0.340 0.642
Br 0.917 0.348 0.140
Br 0.260 0.440 0.009
Br 0.076 0.030 0.247
Br 0.435 0.931 0.376
Br 0.242 0.118 0.492
Br 0.586 0.213 0.359
Br 0.070 0.631 0.122
Br 0.426 0.527 0.245
Br 0.763 0.121 0.990
Br 0.408 0.218 0.854
Br 0.737 0.439 0.507
Br 0.593 0.840 0.145
Br 0.415 0.847 0.638
Br 0.760 0.942 0.507
Br 0.577 0.532 0.754
Br 0.935 0.428 0.880
Br 0.744 0.621 0.992
Br 0.088 0.712 0.860
Br 0.567 0.129 0.622
Br 0.927 0.030 0.749
Br 0.936 0.636 0.623
Br 0.268 0.620 0.487
Br 0.913 0.718 0.353
Cl 0.068 0.426 0.380
Cl 0.433 0.131 0.117
Cl 0.569 0.927 0.882
Cl 0.250 0.941 0.010
Sc has 6 Br/Cl at 2.43–2.69 Å; Tl has 7 or 8 Br/Cl at 3.14–3.65 Å; Fe has 6 Br at 2.51–2.59 Å.
Volume 31.07 Å³/atom. Energy +1.1 meV/atom.

S703, with 48 atoms in the cell that was calculated:
P-1; a 11.609, b 11.980, c 12.731, α 65.4, β 70.5, γ 76.9
Sc 2i 0.127 0.895 0.752
Tl 2i 0.600 0.888 0.376
Tl 2i 0.906 0.611 0.615
Tl 2i 0.614 0.871 0.072
Tl 2i 0.884 0.628 0.931
Tl 2i 0.938 0.206 0.876
Tl 2i 0.194 0.915 0.356
Tl 2i 0.306 0.582 0.645
Tl 2i 0.554 0.300 0.126
Fe 2i 0.379 0.597 0.256
Br 2i 0.075 0.437 0.809
Br 2i 0.007 0.835 0.641
Br 2i 0.174 0.615 0.413
Br 2i 0.088 0.089 0.091
Br 2i 0.338 0.821 0.126
Br 2i 0.904 0.865 0.370
Br 2i 0.333 0.886 0.581
Br 2i 0.593 0.629 0.623
Br 2i 0.488 0.663 0.360
Br 2i 0.420 0.068 0.191
Br 2i 0.724 0.459 0.861
Br 2i 0.587 0.587 0.103
Cl 2i 0.766 0.056 0.139
Cl 2i 0.164 0.677 0.872
Sc has 6 Br/Cl at 2.44–2.66 Å; Tl has 7 or 8 Br/Cl at 3.11–3.78 Å (uncounted ones from 3.62); Fe has 6 Br at 2.51–2.57 Å.
Volume 31.46 Å³/atom. Energy +5.5 meV/atom.
By those neighbours, no two Sc share an anion; the Tl polyhedra share corners, edges and faces with one another and form a three-dimensional network; no two Fe share an anion. All the bonds between cations and anions together form a three-dimensional network.

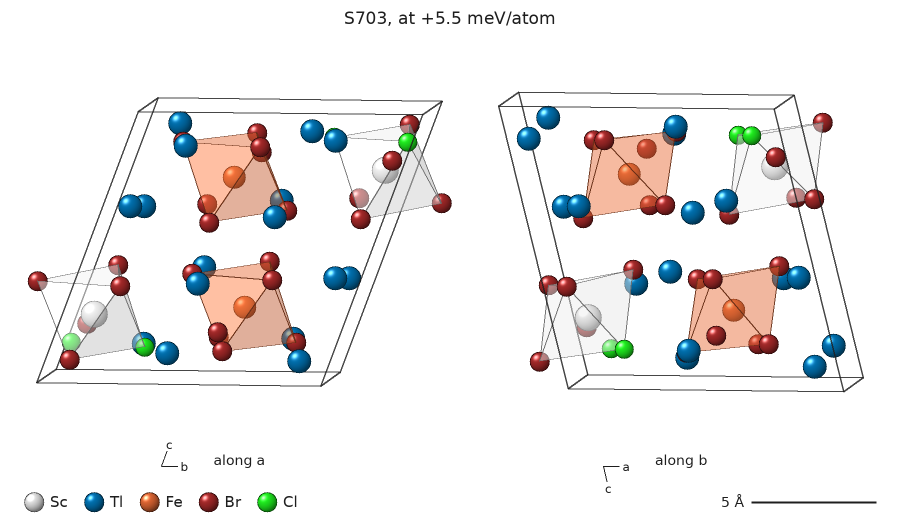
S703, at +5.5 meV/atom, seen along a (left) and along b (right), with its conventional cell outlined. Polyhedra are drawn round Sc and Fe, and the bonds of Tl are left out.

S1024, with 24 atoms in the cell that was calculated:
P1; a 7.287, b 9.135, c 11.838, α 106.3, β 91.9, γ 90.9
Sc 0.748 0.240 0.257
Tl 0.697 0.873 0.389
Tl 0.293 0.116 0.611
Tl 0.741 0.552 0.065
Tl 0.267 0.441 0.933
Tl 0.754 0.024 0.883
Tl 0.244 0.502 0.377
Tl 0.757 0.507 0.632
Tl 0.253 0.973 0.114
Fe 0.244 0.765 0.746
Br 0.793 0.946 0.150
Br 0.646 0.314 0.805
Br 0.262 0.483 0.651
Br 0.462 0.171 0.368
Br 0.023 0.301 0.135
Br 0.482 0.740 0.901
Br 0.956 0.203 0.433
Br 0.514 0.820 0.628
Br 0.027 0.797 0.585
Br 0.365 0.683 0.199
Br 0.993 0.706 0.873
Br 0.219 0.049 0.853
Cl 0.533 0.258 0.098
Cl 0.729 0.512 0.355
Sc has 6 Br/Cl at 2.44–2.66 Å; Tl has 6 to 8 Br/Cl at 3.14–3.70 Å (uncounted ones from 3.55); Fe has 6 Br at 2.52–2.58 Å.
Volume 31.49 Å³/atom. Energy +7.9 meV/atom.
By those neighbours, no two Sc share an anion; the Tl polyhedra share corners, edges and faces with one another and form a three-dimensional network; no two Fe share an anion. All the bonds between cations and anions together form a three-dimensional network.

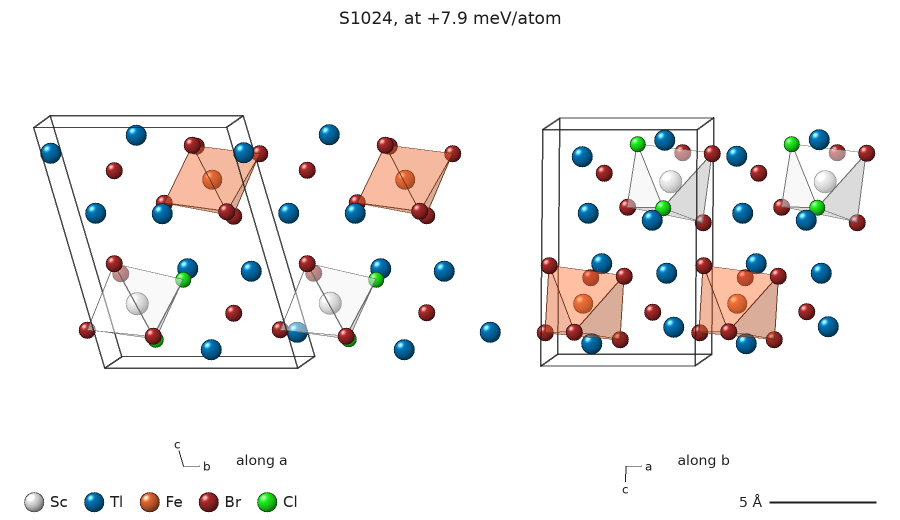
S1024, at +7.9 meV/atom, seen along a (left) and along b (right), with its conventional cell outlined. Polyhedra are drawn round Sc and Fe, and the bonds of Tl are left out.

S1217, with 24 atoms in the cell that was calculated:
P1; a 7.280, b 9.187, c 11.837, α 106.7, β 90.2, γ 90.3
Sc 0.734 0.743 0.759
Tl 0.676 0.113 0.634
Tl 0.194 0.879 0.401
Tl 0.737 0.435 0.947
Tl 0.243 0.555 0.080
Tl 0.757 0.980 0.143
Tl 0.235 0.481 0.633
Tl 0.748 0.482 0.375
Tl 0.257 0.013 0.899
Fe 0.258 0.232 0.265
Br 0.786 0.036 0.869
Br 0.858 0.684 0.209
Br 0.277 0.516 0.363
Br 0.446 0.813 0.647
Br 0.025 0.680 0.873
Br 0.508 0.273 0.126
Br 0.937 0.780 0.585
Br 0.493 0.175 0.403
Br 0.005 0.197 0.406
Br 0.353 0.297 0.811
Br 0.019 0.275 0.123
Br 0.251 0.948 0.156
Cl 0.538 0.722 0.922
Cl 0.705 0.473 0.656
Sc has 6 Br/Cl at 2.44–2.66 Å; Tl has 6 to 9 Br/Cl at 3.10–3.70 Å; Fe has 6 Br at 2.52–2.57 Å.
Volume 31.59 Å³/atom. Energy +9.2 meV/atom.
By those neighbours, no two Sc share an anion; the Tl polyhedra share corners, edges and faces with one another and form a three-dimensional network; no two Fe share an anion. All the bonds between cations and anions together form a three-dimensional network.

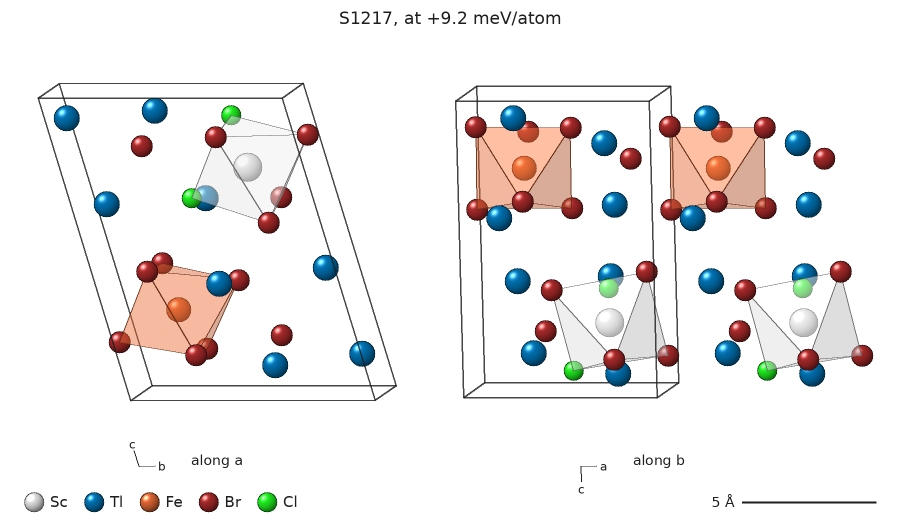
S1217, at +9.2 meV/atom, seen along a (left) and along b (right), with its conventional cell outlined. Polyhedra are drawn round Sc and Fe, and the bonds of Tl are left out.

The lowest state's formation energy from the elements is -1.062 eV per atom. It lies at +6.5 meV/atom against the lowest mixture of the competing phases that were tried. At 0 K in this potential, ScTl8FeBr12Cl2 is unstable against decomposition into TlFeBr4, TlBr, ScTl3Br6 and ScTl3Cl6. In this potential, at 100, 200, 300, 450 and 600 K ScTl8FeBr12Cl2 is unstable, and would split into ScTl3Br6, ScTl3Cl6, TlBr and TlFeBr4; at 750 and 900 K it is unstable, and would split into ScTl3Br6, ScTl3Cl6, Tl3FeBr5, TlBr and Br2 gas.
